# Inelastic neutron scattering: SbWS4F, polymorph S1

The nominal charges in SbWS4F are Sb +3, W +6, S -2 and F -1.

The phonons here are calculated in the learned interatomic potential that was used for the structure search.

A neutron that creates a phonon loses that phonon's energy, so the scattering at each momentum transfer Q maps the spectrum. For one mode of angular frequency ω and eigenvector e, the strength is |Σ b·exp(−Q·U·Q/2)·(Q·e)/√m|²·(n + 1)·ħ/(2ω). Σ runs over the primitive cell's N atoms, b is the natural element's coherent scattering length in pymatgen's table, U the atom's mean square displacement, m its mass and n the mode's occupation. The dynamical matrix is taken at Q with the atoms' positions in its phases, so e already holds the phase factor through which the atoms interfere. S(Q, E) is the sum of the strengths in an energy bin, averaged over the directions of Q, and divided by N and by the bin's width. Modes under 0.1 THz are left out.

## Polymorph S1

The phonons are the learned potential's, from a supercell of 252 atoms. In each of 40 shells of Q, 0.25 1/Å thick, 100 vectors were drawn at random. The table gives S(Q, E) in thousandths of fm² per meV and atom, averaged over ranges of Q in 1/Å. Empty rows are skipped. Below the optical modes the scattering comes from few of the vectors, and is the least sure. Warming fills the low modes, but its thermal factor also weakens every one-phonon line, so the warm spectrum can lie under the cold one at high energies.

| Energy (meV) | 20 K, Q 0 to 2 | 20 K, Q 2 to 4 | 20 K, Q 4 to 6 | 20 K, Q 6 to 8 | 20 K, Q 8 to 10 | 300 K, Q 2 to 10 |
| --- | --- | --- | --- | --- | --- | --- |
| 0.0 to 1.9 | 1.2 | 9.6 | 25.9 | 50.2 | 95.3 | 173.2 |
| 1.9 to 3.9 | 3.5 | 33.6 | 84.4 | 141.2 | 194.3 | 251.0 |
| 3.9 to 5.8 | 4.3 | 40.8 | 95.6 | 173.5 | 211.8 | 206.6 |
| 5.8 to 7.8 | 2.6 | 25.5 | 60.0 | 105.1 | 146.0 | 108.6 |
| 7.8 to 9.7 | 2.0 | 22.1 | 50.4 | 86.1 | 116.7 | 67.9 |
| 9.7 to 11.7 | 1.6 | 18.2 | 42.3 | 72.8 | 98.1 | 49.5 |
| 11.7 to 13.6 | 1.6 | 16.4 | 40.3 | 66.9 | 88.3 | 43.0 |
| 13.6 to 15.6 | 1.9 | 18.4 | 43.2 | 74.0 | 99.2 | 42.0 |
| 15.6 to 17.5 | 1.1 | 11.2 | 27.4 | 45.6 | 63.8 | 29.5 |
| 17.5 to 19.5 | 1.2 | 12.4 | 29.7 | 50.6 | 72.3 | 33.1 |
| 19.5 to 21.4 | 0.3 | 2.4 | 6.4 | 9.0 | 15.3 | 6.7 |
| 21.4 to 23.4 | 0.3 | 3.9 | 8.2 | 14.2 | 21.9 | 11.1 |
| 23.4 to 25.3 | 0.2 | 1.8 | 4.1 | 7.3 | 10.9 | 3.6 |
| 25.3 to 27.3 | 0.8 | 4.3 | 11.4 | 18.8 | 25.5 | 4.7 |
| 27.3 to 29.2 | 1.6 | 8.8 | 19.8 | 33.3 | 44.5 | 8.5 |
| 29.2 to 31.2 | 0.6 | 2.4 | 6.1 | 11.4 | 13.5 | 2.5 |
| 33.1 to 35.1 | 1.3 | 6.2 | 14.2 | 24.6 | 32.6 | 5.6 |
| 35.1 to 37.0 | 0.2 | 1.1 | 3.0 | 5.2 | 7.7 | 2.0 |
| 37.0 to 39.0 | 0.4 | 2.5 | 6.0 | 11.9 | 16.9 | 5.3 |
| 39.0 to 40.9 | 0.3 | 2.2 | 6.6 | 12.4 | 17.3 | 6.8 |
| 40.9 to 42.9 | 0.3 | 1.8 | 5.5 | 10.4 | 13.9 | 6.3 |
| 42.9 to 44.8 | 0.8 | 4.5 | 13.2 | 23.9 | 38.3 | 16.0 |
| 44.8 to 46.8 | 0.7 | 3.6 | 9.0 | 17.3 | 27.7 | 13.0 |
| 46.8 to 48.7 | 0.4 | 1.3 | 3.7 | 6.7 | 9.4 | 4.6 |
| 48.7 to 50.7 | 0.2 | 0.7 | 1.8 | 3.4 | 5.9 | 2.3 |
| 50.7 to 52.6 | 0.4 | 1.8 | 5.0 | 10.0 | 14.9 | 6.2 |
| 52.6 to 54.6 | 0.0 | 0.1 | 0.4 | 1.1 | 1.4 | 0.6 |
| 54.6 to 56.5 | 0.2 | 0.7 | 2.2 | 3.6 | 5.2 | 1.4 |
| 56.5 to 58.5 | 0.3 | 1.2 | 3.7 | 5.5 | 8.5 | 1.8 |
| 60.4 to 62.4 | 0.5 | 2.7 | 7.1 | 11.6 | 17.5 | 2.8 |
| 62.4 to 64.3 | 0.1 | 0.8 | 2.0 | 3.0 | 4.2 | 0.8 |
| 66.3 to 68.2 | 0.2 | 2.2 | 5.8 | 8.2 | 12.7 | 2.0 |
| 68.2 to 70.2 | 0.1 | 1.3 | 2.7 | 5.1 | 6.0 | 1.1 |
| 70.2 to 72.1 | 0.4 | 1.5 | 4.1 | 6.7 | 9.8 | 1.5 |
| 72.1 to 74.1 | 0.3 | 1.1 | 2.7 | 4.4 | 6.3 | 1.0 |
| 74.1 to 76.0 | 0.1 | 0.3 | 0.8 | 1.4 | 2.6 | 0.3 |

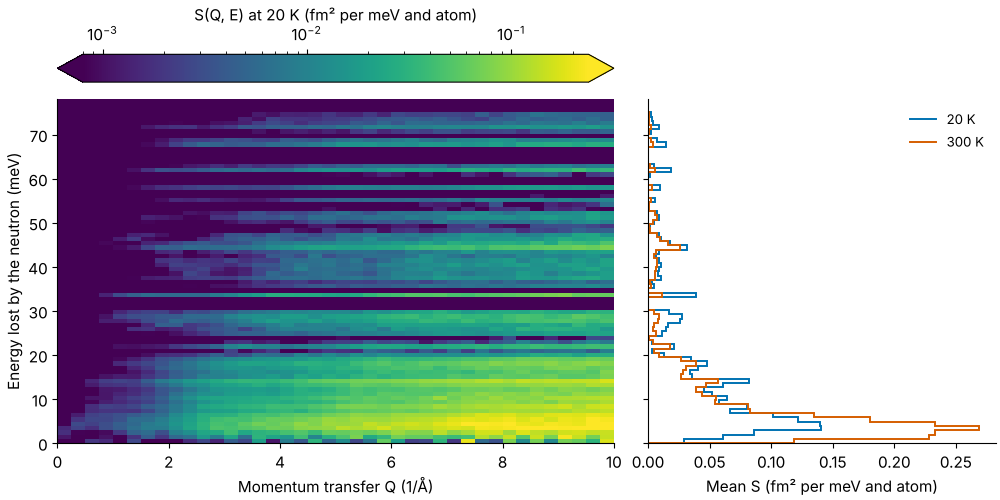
The coherent one-phonon scattering by a powder of S1 at 20 K (left, on a logarithmic scale), and its mean over Q from 2 to 10 1/Å at two temperatures (right). The speckle comes from sampling 100 vectors in each shell of Q.

These are the peaks of the mean spectrum at 20 K. A peak is a bin, 0.97 meV wide, that stands over three combined standard errors above the dip between it and any higher one. The search starts after the first bin that lies wholly above 0.1 THz, and at most the ten highest are listed.

| Energy (meV) | THz | S (fm² per meV and atom) | Standard error of S over ten batches of directions |
| --- | --- | --- | --- |
| 3.4 | 0.83 | 0.1404 | ±0.0020 |
| 8.3 | 2.00 | 0.0801 | ±0.0014 |
| 10.2 | 2.48 | 0.0639 | ±0.0015 |
| 14.1 | 3.42 | 0.0818 | ±0.0008 |
| 18.0 | 4.36 | 0.0475 | ±0.0006 |
| 21.9 | 5.30 | 0.0210 | ±0.0003 |
| 28.8 | 6.95 | 0.0274 | ±0.0007 |
| 33.6 | 8.13 | 0.0388 | ±0.0004 |
| 44.4 | 10.73 | 0.0314 | ±0.0005 |
| 61.9 | 14.97 | 0.0182 | ±0.0003 |

## Limits

As a test, six supercells were drawn from the harmonic phonons' own distribution of displacements, with zero-point motion. This is the rms force that the harmonic constants miss in them, as a share of the whole, at the first of 100, 300 and 600 K where it passes 40%. A large share need not shift an element's mean frequency much.

| T (K) | All atoms of S1 | F | S | Sb | W |
| --- | --- | --- | --- | --- | --- |
| 600 | 32% | 54% | 31% | 44% | 16% |

The bars cover the sampling alone. Incoherent scattering, absorption, scattering by several phonons and the modes' widths are left out, as is which Q and E an instrument can reach. With the force constants interpolated between the supercell's own wave vectors, S1 has imaginary modes down to 0.12i THz, which are left out of any sum that meets them. At q = (0, −1/8, 0) in the conventional cell's reciprocal axes, interpolation gives 0.12i THz, and a supercell that holds that wave vector gives 0.16 THz. So that mode is an artefact of the interpolation. For F in S1 54% of the rms force isn't harmonic at 600 K, so that element's motion is rough from there. No separate long-range electric term is added to the phonons, so the splitting of longitudinal from transverse optical modes is missing at Γ and rough near it.
